# The orderings of Cs6KTlZn6Au4Cl24 on framework F2

The nominal charges in Cs6KTlZn6Au4Cl24 are Cs +1, K +1, Tl +1, Zn +2, Au +1 and Cl -1. This lists ways in which its elements can be arranged on one framework, each relaxed, atoms and cell together. These energies come from a learned interatomic potential, not from DFT, and are for static structures at zero pressure.

Framework F2 was taken from state S2. In its cell of 42 atoms, K, Au and Tl share sites, which gives 30 arrangements. With the shared sites taken as alike it has space group P1, and 1 symmetry operations map the cell on itself. Symmetry leaves 30 distinct ones, and all were relaxed. In 9 the atoms left the framework as they relaxed.

The mean cell, in Å and degrees: a 9.734, b 9.967, c 13.599, α 82.1, β 77.0, γ 89.5
Its other atoms, in fractional coordinates:
Cs 0.770 0.233 0.025
Cs 0.066 0.816 0.962
Cs 0.191 0.984 0.300
Cs 0.992 0.497 0.594
Cs 0.440 0.429 0.347
Cs 0.493 0.538 0.693
Zn 0.502 0.845 0.016
Zn 0.850 0.245 0.403
Zn 0.168 0.157 0.682
Zn 0.625 0.914 0.431
Zn 0.343 0.178 0.906
Zn 0.257 0.819 0.592
Cl 0.777 0.730 0.702
Cl 0.273 0.710 0.457
Cl 0.171 0.683 0.736
Cl 0.952 0.204 0.762
Cl 0.815 0.564 0.024
Cl 0.493 0.744 0.176
Cl 0.420 0.699 0.922
Cl 0.707 0.942 0.935
Cl 0.162 0.320 0.934
Cl 0.559 0.263 0.843
Cl 0.421 0.300 0.131
Cl 0.327 0.004 0.040
Cl 0.081 0.297 0.380
Cl 0.719 0.308 0.547
Cl 0.778 0.337 0.265
Cl 0.121 0.643 0.203
Cl 0.527 0.038 0.322
Cl 0.943 0.996 0.156
Cl 0.836 0.006 0.442
Cl 0.674 0.683 0.422
Cl 0.486 0.889 0.594
Cl 0.294 0.042 0.790
Cl 0.131 0.010 0.571
Cl 0.297 0.335 0.597
The shared sites:
1 0.723 0.042 0.694
2 0.794 0.642 0.863
3 0.733 0.850 0.174
4 0.426 0.498 0.027
5 0.898 0.657 0.313
6 0.099 0.416 0.122

Each line gives the elements on the shared sites in that order, the space group before relaxing if it isn't P1, the number of arrangements that symmetry makes the same as this one, the relaxed volume in Å³/atom, and the energy in meV per atom above the lowest state of Cs6KTlZn6Au4Cl24 that the search found. 

Au Au Au Tl K Au, ×1, 31.02, +34.8, left the framework
Au Au Tl K Au Au, ×1, 30.74, +51.6
Au K Au Au Tl Au, ×1, 30.37, +33.4, left the framework
Au Au Tl Au K Au, ×1, 30.11, +20.7, left the framework
Tl Au K Au Au Au, ×1, 30.53, +26.7
Au K Au Tl Au Au, ×1, 31.35, +52.1, left the framework
Au Tl Au Au Au K, ×1, 30.02, +29.4
Au Au Au K Tl Au, ×1, 30.92, +37.8, left the framework
Au K Tl Au Au Au, ×1, 30.57, +46.9
Au Au K Au Au Tl, ×1, 30.83, +31.1
Au Au Au Au Tl K, ×1, 30.61, +31.8
Au Tl Au Au K Au, ×1, 30.54, +36.8
K Au Au Au Au Tl, ×1, 30.11, +2.0
Au Tl Au K Au Au, ×1, 30.81, +57.7
Au Au Au Tl Au K, ×1, 30.79, +26.7, left the framework
Au Au Tl Au Au K, ×1, 30.65, +29.1
Au Au Au K Au Tl, ×1, 31.00, +30.0, left the framework
Tl Au Au Au K Au, ×1, 30.52, +12.5
Au Au K Au Tl Au, ×1, 30.01, +24.6, left the framework
K Tl Au Au Au Au, ×1, 29.59, +29.0
Au Au Au Au K Tl, ×1, 30.66, +31.2
Tl Au Au K Au Au, ×1, 30.38, +20.5
Au Au K Tl Au Au, ×1, 31.05, +53.2, left the framework
Tl K Au Au Au Au, ×1, 29.89, +22.7
Au K Au Au Au Tl, ×1, 29.99, +29.3
K Au Tl Au Au Au, ×1, 30.39, +23.4
K Au Au Tl Au Au, ×1, 30.09, +22.7
Au Tl K Au Au Au, ×1, 30.64, +48.4
Tl Au Au Au Au K, ×1, 30.23, +2.8
K Au Au Au Tl Au, ×1, 30.48, +9.2

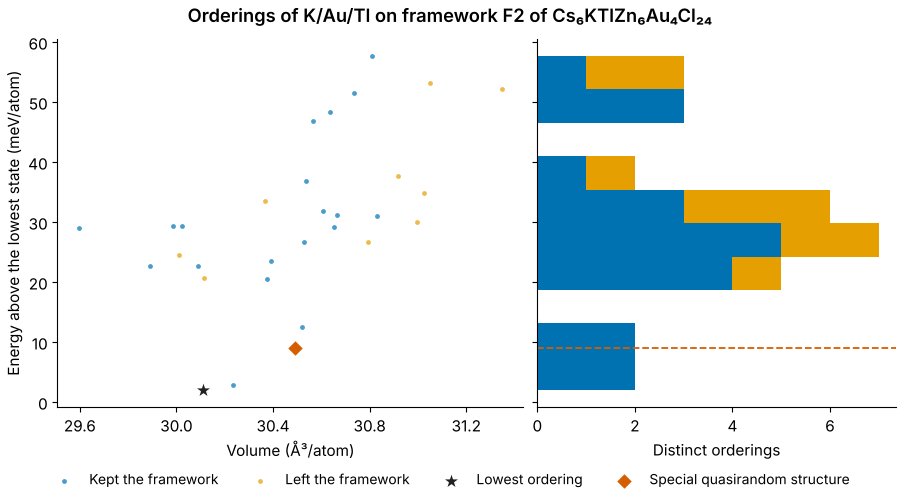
The 30 distinct orderings of K/Au/Tl in the 42-atom cell of framework F2 lie from +2.0 to +57.7 meV/atom once relaxed. The special quasirandom structure lies at +9.1. The mean over all arrangements is +30.3. In 9 the atoms left the framework.
